# Inelastic neutron scattering: ZnFeNiI6, polymorph F1

The nominal charges in ZnFeNiI6 are Zn +2, Fe +2, Ni +2 and I -1.

The phonons here are calculated in the learned interatomic potential that was used for the structure search.

A neutron that creates a phonon loses that phonon's energy, so the scattering at each momentum transfer Q maps the spectrum. For one mode of angular frequency ω and eigenvector e, the strength is |Σ b·exp(−Q·U·Q/2)·(Q·e)/√m|²·(n + 1)·ħ/(2ω). Σ runs over the primitive cell's N atoms, b is the natural element's coherent scattering length in pymatgen's table, U the atom's mean square displacement, m its mass and n the mode's occupation. The dynamical matrix is taken at Q with the atoms' positions in its phases, so e already holds the phase factor through which the atoms interfere. S(Q, E) is the sum of the strengths in an energy bin, averaged over the directions of Q, and divided by N and by the bin's width. Modes under 0.1 THz are left out.

Polymorph F1 is an ensemble of orderings, and the values are those of ordering F1-11 (P1, 36 atoms) alone. It stands for 96% of the weight at 300 K, which is its own and that of any other orderings that weren't calculated and are assigned to it. It is periodic, so disorder among the sites isn't included.

## Polymorph F1

The phonons are the learned potential's, from a supercell of 252 atoms. In each of 40 shells of Q, 0.25 1/Å thick, 100 vectors were drawn at random. The table gives S(Q, E) in thousandths of fm² per meV and atom, averaged over ranges of Q in 1/Å. Empty rows are skipped. Below the optical modes the scattering comes from few of the vectors, and is the least sure. Warming fills the low modes, but its thermal factor also weakens every one-phonon line, so the warm spectrum can lie under the cold one at high energies.

| Energy (meV) | 20 K, Q 0 to 2 | 20 K, Q 2 to 4 | 20 K, Q 4 to 6 | 20 K, Q 6 to 8 | 20 K, Q 8 to 10 | 300 K, Q 2 to 10 |
| --- | --- | --- | --- | --- | --- | --- |
| 0.0 to 0.7 | 5.7 | 22.3 | 37.7 | 128.9 | 79.4 | 430.6 |
| 0.7 to 1.4 | 11.0 | 51.4 | 130.4 | 154.3 | 310.4 | 824.7 |
| 1.4 to 2.1 | 4.4 | 43.9 | 119.8 | 184.6 | 432.4 | 778.1 |
| 2.1 to 2.8 | 6.7 | 59.8 | 148.7 | 291.8 | 471.4 | 862.3 |
| 2.8 to 3.4 | 6.3 | 67.6 | 137.4 | 272.0 | 450.5 | 694.9 |
| 3.4 to 4.1 | 6.6 | 69.1 | 153.3 | 287.0 | 436.8 | 640.5 |
| 4.1 to 4.8 | 5.7 | 67.7 | 142.4 | 272.9 | 401.1 | 522.5 |
| 4.8 to 5.5 | 5.3 | 65.3 | 173.6 | 335.7 | 472.1 | 541.2 |
| 5.5 to 6.2 | 5.4 | 67.5 | 177.5 | 321.7 | 446.6 | 491.9 |
| 6.2 to 6.9 | 3.5 | 50.5 | 129.2 | 222.6 | 303.4 | 344.3 |
| 6.9 to 7.6 | 4.1 | 56.8 | 138.0 | 235.3 | 385.3 | 355.9 |
| 7.6 to 8.3 | 4.4 | 65.3 | 172.4 | 353.2 | 508.6 | 433.5 |
| 8.3 to 9.0 | 3.7 | 61.0 | 144.1 | 278.5 | 341.3 | 329.4 |
| 9.0 to 9.7 | 5.7 | 60.7 | 153.5 | 290.7 | 365.4 | 338.0 |
| 9.7 to 10.3 | 5.0 | 57.3 | 144.4 | 241.0 | 359.5 | 298.9 |
| 10.3 to 11.0 | 3.6 | 42.5 | 108.6 | 217.5 | 283.7 | 231.9 |
| 11.0 to 11.7 | 1.0 | 14.3 | 33.9 | 73.3 | 83.5 | 72.0 |
| 11.7 to 12.4 | 2.0 | 30.1 | 77.8 | 141.9 | 198.7 | 145.2 |
| 12.4 to 13.1 | 1.8 | 27.8 | 72.9 | 120.4 | 216.7 | 130.9 |
| 13.8 to 14.5 | 3.2 | 20.4 | 59.2 | 108.0 | 170.8 | 100.9 |
| 14.5 to 15.2 | 2.1 | 13.6 | 39.5 | 65.4 | 108.2 | 58.0 |
| 15.2 to 15.9 | 0.6 | 4.1 | 11.0 | 18.1 | 29.0 | 12.5 |
| 15.9 to 16.5 | 2.7 | 17.1 | 45.8 | 92.4 | 126.8 | 62.3 |
| 16.5 to 17.2 | 14.4 | 74.0 | 181.6 | 363.6 | 537.2 | 273.8 |
| 17.2 to 17.9 | 17.4 | 89.7 | 243.7 | 464.4 | 694.2 | 369.7 |
| 17.9 to 18.6 | 11.0 | 70.2 | 170.2 | 294.6 | 454.2 | 243.7 |
| 18.6 to 19.3 | 6.6 | 43.5 | 95.7 | 145.2 | 258.7 | 129.6 |
| 19.3 to 20.0 | 5.0 | 26.7 | 71.2 | 118.6 | 194.3 | 91.8 |
| 20.0 to 20.7 | 6.0 | 28.1 | 83.0 | 155.3 | 240.4 | 112.7 |
| 20.7 to 21.4 | 7.0 | 35.3 | 108.8 | 188.1 | 328.1 | 140.6 |
| 21.4 to 22.1 | 9.2 | 48.5 | 143.0 | 238.5 | 360.6 | 163.6 |
| 22.1 to 22.7 | 6.1 | 31.5 | 82.0 | 146.2 | 234.2 | 97.3 |
| 22.7 to 23.4 | 2.5 | 12.3 | 31.1 | 58.1 | 86.3 | 31.9 |
| 23.4 to 24.1 | 1.5 | 5.2 | 16.3 | 29.2 | 43.7 | 13.7 |
| 24.1 to 24.8 | 1.5 | 7.7 | 18.5 | 41.8 | 57.6 | 16.7 |
| 24.8 to 25.5 | 0.7 | 3.6 | 10.0 | 19.4 | 27.8 | 8.1 |
| 25.5 to 26.2 | 0.4 | 2.3 | 7.0 | 12.6 | 17.0 | 5.1 |
| 26.2 to 26.9 | 0.1 | 0.6 | 1.6 | 3.1 | 6.3 | 1.4 |

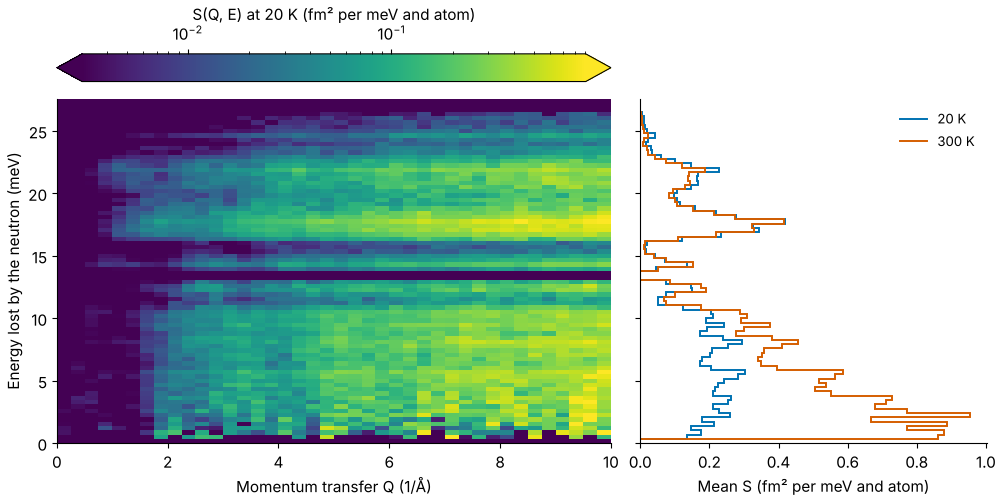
The coherent one-phonon scattering by a powder of F1 at 20 K (left, on a logarithmic scale), and its mean over Q from 2 to 10 1/Å at two temperatures (right). The speckle comes from sampling 100 vectors in each shell of Q.

These are the peaks of the mean spectrum at 20 K. A peak is a bin, 0.34 meV wide, that stands over three combined standard errors above the dip between it and any higher one. The search starts after the first bin that lies wholly above 0.1 THz, and at most the ten highest are listed.

| Energy (meV) | THz | S (fm² per meV and atom) | Standard error of S over ten batches of directions |
| --- | --- | --- | --- |
| 5.7 | 1.38 | 0.3026 | ±0.0089 |
| 8.1 | 1.96 | 0.2950 | ±0.0074 |
| 9.5 | 2.29 | 0.2423 | ±0.0063 |
| 12.2 | 2.96 | 0.1502 | ±0.0062 |
| 14.3 | 3.46 | 0.1351 | ±0.0029 |
| 17.8 | 4.29 | 0.4190 | ±0.0124 |
| 21.9 | 5.29 | 0.2282 | ±0.0066 |
| 24.6 | 5.96 | 0.0413 | ±0.0017 |

## Limits

As a test, six supercells were drawn from the harmonic phonons' own distribution of displacements, with zero-point motion. This is the rms force that the harmonic constants miss in them, as a share of the whole, at the first of 100, 300 and 600 K where it passes 40%. A large share need not shift an element's mean frequency much.

| T (K) | All atoms of F1 | Fe | Ni | Zn | I |
| --- | --- | --- | --- | --- | --- |
| 300 | 32% | 40% | 34% | 29% | 30% |
| 600 | 42% | 40% | 51% | 38% | 40% |

The bars cover the sampling alone. Incoherent scattering, absorption, scattering by several phonons and the modes' widths are left out, as is which Q and E an instrument can reach. In F1 42% of the rms force at 600 K isn't harmonic, so its values at that temperature and above are rough. For Fe in F1 40% of the rms force isn't harmonic at 300 K, so that element's motion is rough from there. No separate long-range electric term is added to the phonons, so the splitting of longitudinal from transverse optical modes is missing at Γ and rough near it. The potential has no spins, and magnetic scattering is left out.
